# Polymorphs under pressure: TlPd2Cl5, polymorph S1

DFT here is VASP in r²SCAN+rVV10.

The nominal charges in TlPd2Cl5 are Tl +1, Pd +2 and Cl -1.

## The polymorphs of TlPd2Cl5 under pressure

Pressure favours the denser polymorph, since its free energy rises at a rate equal to its volume. All are counted from S1, which has the lowest free energy at 300 K among those calculated in DFT, though it need not have the lowest static energy. To first order, one that lies ΔF above it and differs in volume by ΔV overtakes it at P = −ΔF/ΔV, where one GPa times one Å³ is 6.2415 meV. The static energy ΔE gives a second estimate, without vibrations or the orderings' entropy.

No new runs are needed for this. A static energy is that of the polymorph's lowest state, as it was relaxed for the ranking in r²SCAN+rVV10, with no spin–orbit coupling, and a volume is the mean over its states by their shares at 300 K. The free energies are those of the polymorphs' ranking, which adds the learned potential's harmonic vibrations and the orderings' entropy to DFT's energies. A relaxation settles a volume only roughly, so a ΔV within a chosen 0.5%, here 0.119 Å³/atom, is taken to leave the crossing unresolved.

| polymorph | volume (Å³/atom) | ΔV (Å³/atom) | ΔF at 300 K (meV/atom) | static ΔE (meV/atom) | crossing at 300 K (GPa) | static crossing (GPa) |
| --- | --- | --- | --- | --- | --- | --- |
| S1 | 23.754 | 0.000 | 0.00 | 0.00 | — | — |
| S4 | 23.739 | -0.015 | +3.47 | +3.38 | unresolved | unresolved |
| S10 | 24.441 | +0.687 | +3.73 | +5.95 | none | none |
| S17 | 24.602 | +0.848 | +4.77 | +11.53 | none | none |
| S7 | 24.946 | +1.192 | +6.93 | +8.39 | none | none |
| S8 | 24.913 | +1.159 | +7.43 | +8.99 | none | none |
| S5 | 25.011 | +1.257 | +8.15 | +14.86 | none | none |
| S9 | 24.892 | +1.138 | +8.27 | +10.16 | none | none |
| S6 | 25.121 | +1.367 | +8.44 | +14.81 | none | none |
| S12 | 24.523 | +0.769 | +9.39 | +13.90 | none | none |
| S11 | 24.718 | +0.964 | +10.96 | +13.86 | none | none |
| S16 | 24.541 | +0.787 | +12.45 | +12.29 | none | none |

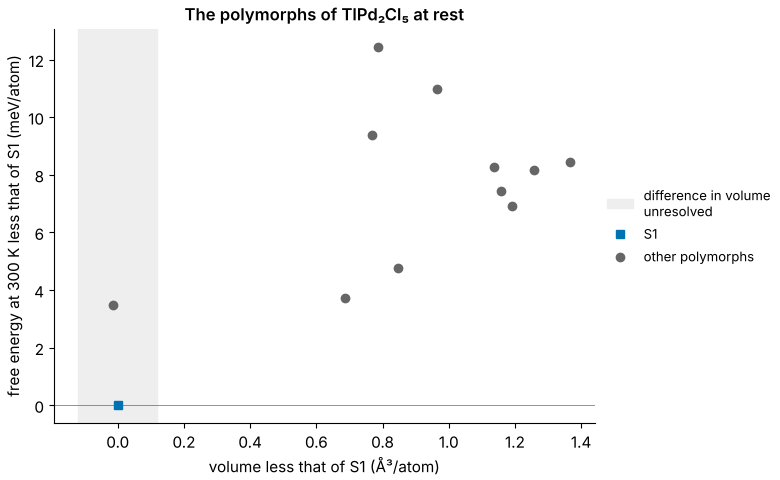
Each polymorph's free energy at 300 K against its static volume, both counted from those of S1. Pressure favours the points to the left.

First order neglects that two polymorphs may compress differently, so it holds only at a pressure that is small beside the bulk modulus. That of S1 is 24.4 GPa, and the order is followed to a fifth of it, 4.9 GPa. No polymorph that is more than 0.5% denser overtakes S1 at 300 K up to 4.9 GPa. Allowing for a volume that is up to 0.119 Å³/atom smaller than calculated, S4 might overtake S1 below 4.9 GPa.

### How far to trust it

The thermal terms are the learned potential's and harmonic, which is poor for a polymorph with soft modes, and nothing here measures their error. The volumes are static ones at rest, so thermal expansion is left out. Only polymorphs that were calculated in DFT are compared, so a denser one that is high at rest would be missed, and so would decomposition into other compounds.
